# Electron–phonon coupling and superconductivity: MgGa2Ge20, polymorph F1

MgGa2Ge20 is treated as an alloy, with no charges.

## Electron–phonon coupling and superconductivity of MgGa2Ge20 in polymorph F1

Structure: F1-1 (R3m), 23 atoms, which stands for 98% of the polymorph's weight at 300 K; these results are for that ordering alone

Phonons scatter a metal's electrons between states at the Fermi level, and the strength λ of that scattering sets their extra mass and whether they pair. It is λ = N Σ ⟨|∂H/∂q|²⟩/ω², summed over the modes of a supercell, where N is its density of states for one spin, q is a mode's mass-weighted amplitude, and the mean is over pairs of states at the Fermi level.

The modes are sorted by frequency into groups. A group's modes are displaced together, each by A/ω with a random sign, so that the mean square change ΔH of the Hamiltonian is A² times the group's sum, apart from cross terms that average out over patterns of signs. A is set so that no atom moves by more than 0.04 Å. VASP calculates each arrangement forward and reversed. Its Hamiltonian is rebuilt among the states at rest within 2 eV of the Fermi level, from its levels and the overlaps of the smooth orbitals, and ΔH is half the difference of the two.

Gaussians stand for the Fermi surface, and their width is their standard deviation. S is the weighted sum of |ΔH|² over pairs of different states, and P their weight. Pairs that lie too close in wave vector for the supercell to tell apart have the rest of the weight, n² − P, where n is the mesh's own density of states. They take D, the variance of the states' own shifts. So the mean square is [S + (n² − P) D]/n², or S/P where P exceeds n².

The modes are those of the learned potential PET-MAD. The same runs correct their stiffness: r is DFT's restoring work on a group, −Σ F·u over the atoms' forces and displacements, over the potential's, which is A² for each mode. A group's coupling is then λ = N × mean square/(A² r), and its frequency is the potential's times √r.

### The density of states

The electron density of the primitive cell of 23 atoms was converged on a mesh of 7×7×1, in r²SCAN+rVV10:

```
ENCUT = 500
EDIFF = 2.3e-06
NBANDS = 175
ISMEAR = 0
SIGMA = 0.15
METAGGA = R2SCAN
LUSE_VDW = True
BPARAM = 11.95
CPARAM = 0.0093
ISYM = -1
```

```
       N       E                     dE             d eps       ncg     rms          rms(c)
DAV:   1    -0.295148357757E+03   -0.29515E+03   -0.55803E+00 11790   0.340E+01    0.180E+00
DAV:   2    -0.295132853036E+03    0.15505E-01   -0.21977E+00 12480   0.137E+01    0.155E+00
DAV:   3    -0.295119465456E+03    0.13388E-01   -0.47687E-01 14580   0.673E+00    0.394E+00
DAV:   4    -0.295133627795E+03   -0.14162E-01   -0.12102E-01 13935   0.204E+00    0.459E+00
DAV:   5    -0.295125120642E+03    0.85072E-02   -0.28647E-02 13335   0.512E+00    0.399E+00
DAV:   6    -0.295125466899E+03   -0.34626E-03   -0.44423E-02 12495   0.621E+00    0.300E+00
DAV:   7    -0.295122546159E+03    0.29207E-02   -0.27899E-02 13080   0.207E+00    0.320E+00
DAV:   8    -0.295124185102E+03   -0.16389E-02   -0.11517E-02 11580   0.887E-01    0.351E+00
DAV:   9    -0.295123757928E+03    0.42717E-03   -0.14777E-03 15660   0.436E-01    0.358E+00
DAV:  10    -0.295123830766E+03   -0.72838E-04   -0.43896E-04 17115   0.215E-01    0.345E+00
DAV:  11    -0.295120851351E+03    0.29794E-02   -0.32612E-03 12060   0.883E-01    0.188E+00
DAV:  12    -0.295118865337E+03    0.19860E-02   -0.30521E-03 11925   0.114E+00    0.156E+00
DAV:  13    -0.295118720875E+03    0.14446E-03   -0.99998E-04 12330   0.302E-01    0.160E+00
DAV:  14    -0.295118754430E+03   -0.33555E-04   -0.24219E-04 12900   0.152E-01    0.164E+00
DAV:  15    -0.295118714738E+03    0.39692E-04   -0.23433E-05 13455   0.138E-01    0.157E+00
DAV:  16    -0.295118557013E+03    0.15773E-03   -0.48294E-05 11475   0.227E-01    0.139E+00
DAV:  17    -0.295116776489E+03    0.17805E-02   -0.14684E-03 11850   0.120E+00    0.610E-01
DAV:  18    -0.295116439042E+03    0.33745E-03   -0.65024E-04 12540   0.412E-01    0.445E-01
DAV:  19    -0.295116425584E+03    0.13458E-04   -0.30042E-04 13185   0.115E-01    0.416E-01
DAV:  20    -0.295116447849E+03   -0.22265E-04   -0.51041E-05 13650   0.552E-02    0.426E-01
DAV:  21    -0.295116446005E+03    0.18438E-05   -0.22154E-06  6855   0.191E-02
   1 F= -.29511645E+03 E0= -.29510808E+03  d E =-.167329E-01
 E-fermi :   3.0038
```

With that density and the kinetic-energy density held, the levels were found again on a mesh of 14×14×2, where the electrons fill them to 3.0593 eV. That mesh gives:

| Gaussians' width (eV) | States per eV, spin and cell at the Fermi level |
| --- | --- |
| 0.05 | 0.4871 |
| 0.1 | 0.4931 |
| 0.15 | 0.4902 |
| 0.2 | 0.5140 |
| 0.3 | 0.6241 |

With Gaussians of 0.1 eV, from −1 to +1 eV about the Fermi level in steps of 0.05 eV, it is:

```
2.259 2.093 1.950 1.825 1.705 1.591 1.486 1.389 1.287 1.176 1.057 0.937 0.824 0.723 0.637 0.564 0.505 0.466 0.452 0.465 0.493 0.514 0.513 0.493 0.478 0.493 0.553 0.655 0.781 0.910 1.034 1.173 1.354 1.578 1.811 2.023 2.237 2.507 2.871 3.339 3.908
```

λ and the Sommerfeld coefficient take the density of states at 0.05 eV, 0.042 per eV and atom, the narrowest width that agrees within a tenth with the 0.043 of the carriers' calculation, which interpolates the bands and smears them as at 300 K. Their difference is taken as its error, which that choice keeps under a tenth.

### The main supercell, of 23 atoms

Its vectors are 4.05, 4.05 and 36.48 Å long. The potential's phonons, in THz, are:

```
0.66 0.66 0.67 0.68 1.18 1.18 1.23 1.24 1.31 1.34 1.52 1.53 1.59 1.60 1.72 1.73
1.75 1.76 1.78 1.79 2.34 2.35 2.60 2.64 3.82 3.88 4.87 4.89 5.59 5.71 6.22 6.22
6.24 6.58 7.07 7.08 7.09 7.24 7.66 7.78 7.89 7.92 7.94 7.94 8.02 8.03 8.04 8.06
8.06 8.08 8.11 8.13 8.14 8.15 8.20 8.21 8.27 8.29 8.31 8.34 8.35 8.37 8.38 8.41
8.48 8.53
```

| Group | Modes | From (THz) | To (THz) | Geometric mean (THz) | Share on Mg | Share on Ga | Share on Ge |
| --- | --- | --- | --- | --- | --- | --- | --- |
| 1 | 4 | 0.66 | 0.68 | 0.67 | 0.01 | 0.08 | 0.90 |
| 2 | 16 | 1.18 | 1.79 | 1.50 | 0.01 | 0.04 | 0.96 |
| 3 | 6 | 2.34 | 3.88 | 2.87 | 0.00 | 0.24 | 0.76 |
| 4 | 8 | 4.87 | 6.58 | 5.76 | 0.14 | 0.19 | 0.67 |
| 5 | 32 | 7.07 | 8.53 | 8.01 | 0.05 | 0.06 | 0.89 |

At rest, on a 7×7×1 mesh of 25 distinct wave vectors, VASP gave the lines below. Each batch of displaced runs had its own run at rest, so n and P can differ in their last digits from those shown.

```
       N       E                     dE             d eps       ncg     rms          rms(c)
DAV:   1    -0.295148762228E+03   -0.29515E+03   -0.56810E+00 12060   0.341E+01    0.184E+00
DAV:   2    -0.295132958075E+03    0.15804E-01   -0.22079E+00 12435   0.134E+01    0.154E+00
DAV:   3    -0.295118792010E+03    0.14166E-01   -0.49145E-01 14580   0.655E+00    0.389E+00
DAV:   4    -0.295132793842E+03   -0.14002E-01   -0.12026E-01 13815   0.192E+00    0.461E+00
DAV:   5    -0.295124430115E+03    0.83637E-02   -0.29258E-02 12540   0.527E+00    0.392E+00
DAV:   6    -0.295124168003E+03    0.26211E-03   -0.40829E-02 12855   0.494E+00    0.301E+00
DAV:   7    -0.295121393416E+03    0.27746E-02   -0.22526E-02 13710   0.217E+00    0.321E+00
DAV:   8    -0.295122674328E+03   -0.12809E-02   -0.11073E-02 12150   0.775E-01    0.343E+00
DAV:   9    -0.295122154217E+03    0.52011E-03   -0.10193E-03 16155   0.482E-01    0.356E+00
DAV:  10    -0.295122235825E+03   -0.81608E-04   -0.39515E-04 16770   0.137E-01    0.355E+00
DAV:  11    -0.295122343567E+03   -0.10774E-03   -0.71651E-04 14640   0.276E-01    0.329E+00
DAV:  12    -0.295119149690E+03    0.31939E-02   -0.42023E-03 12180   0.137E+00    0.172E+00
DAV:  13    -0.295118550273E+03    0.59942E-03   -0.22477E-03 11910   0.580E-01    0.170E+00
DAV:  14    -0.295118413857E+03    0.13642E-03   -0.36929E-04 13350   0.150E-01    0.176E+00
DAV:  15    -0.295118534357E+03   -0.12050E-03   -0.11216E-04 12975   0.169E-01    0.182E+00
DAV:  16    -0.295118161887E+03    0.37247E-03   -0.57579E-05 11640   0.189E-01    0.161E+00
DAV:  17    -0.295116542277E+03    0.16196E-02   -0.14970E-03 11265   0.131E+00    0.951E-01
DAV:  18    -0.295116402117E+03    0.14016E-03   -0.43835E-04 12000   0.285E-01    0.797E-01
DAV:  19    -0.295116390342E+03    0.11775E-04   -0.15231E-04 14460   0.803E-02    0.761E-01
DAV:  20    -0.295116398376E+03   -0.80339E-05   -0.23324E-05 12540   0.384E-02    0.761E-01
DAV:  21    -0.295116390017E+03    0.83590E-05   -0.15171E-06  6570   0.379E-02    0.735E-01
DAV:  22    -0.295116103049E+03    0.28697E-03   -0.11128E-04 12735   0.301E-01    0.375E-01
DAV:  23    -0.295116028858E+03    0.74191E-04   -0.61630E-05 12270   0.233E-01    0.320E-01
DAV:  24    -0.295116037172E+03   -0.83143E-05   -0.16607E-05 13050   0.106E-01    0.326E-01
DAV:  25    -0.295115998494E+03    0.38678E-04   -0.22084E-05  9450   0.210E-01    0.305E-01
DAV:  26    -0.295115592652E+03    0.40584E-03   -0.34925E-04 12060   0.949E-01    0.192E-01
DAV:  27    -0.295115411457E+03    0.18120E-03   -0.19090E-04 12315   0.395E-01    0.254E-01
DAV:  28    -0.295115390550E+03    0.20907E-04   -0.13608E-04 12015   0.926E-02    0.252E-01
DAV:  29    -0.295115371656E+03    0.18894E-04   -0.80306E-06 10665   0.106E-01    0.239E-01
DAV:  30    -0.295115304837E+03    0.66820E-04   -0.46187E-05 13590   0.220E-01    0.223E-01
DAV:  31    -0.295115272521E+03    0.32316E-04   -0.74877E-05 11595   0.127E-01    0.223E-01
DAV:  32    -0.295115276870E+03   -0.43493E-05   -0.35991E-05  9450   0.547E-02    0.196E-01
DAV:  33    -0.295115278392E+03   -0.15215E-05   -0.28331E-06  5595   0.523E-02
   1 F= -.29511528E+03 E0= -.29510689E+03  d E =-.167803E-01
 E-fermi :   3.0023
```

The root mean square force is 0.008 eV/Å. The levels within 0.45 eV of the Fermi level, measured from it, are:

```
Γ: −0.307 −0.307 −0.141 −0.141 0.037 0.100 0.120 0.243 0.250 0.250 0.354
(0, 0.143, 0): −0.362 −0.225
(0, 0.286, 0): 0.418
(0, 0.429, 0): 0.022 0.405
(0.143, −0.143, 0): −0.375 −0.226
(0.143, 0, 0): −0.362 −0.225
(0.286, −0.286, 0): 0.406
(0.286, 0, 0): 0.418
(0.429, −0.429, 0): 0.010
(0.429, 0, 0): 0.022 0.405
```

With Gaussians of 0.15 eV this mesh has n = 0.7238 states per eV and spin, and its pairs of different states have the weight P = 3.0205 per eV².

As an example of the elements, these are the sizes in meV of pattern 1's ΔH among the levels nearest the Fermi level at Γ, which lie at −0.141, −0.141, 0.037, 0.100, 0.120 and 0.243 eV:

```
Group 1
   0.48    0.06    9.98    1.27    0.09    0.90
   0.06    0.47    3.04    0.56    0.04    0.24
   9.98    3.04    0.50    0.04    0.03    0.02
   1.27    0.56    0.04    0.80    0.09    0.04
   0.09    0.04    0.03    0.09    0.65    0.02
   0.90    0.24    0.02    0.04    0.02    0.65
Group 2
   1.94    1.60    0.52    0.41    1.97    9.97
   1.60    3.09    1.27    5.66    3.49    8.74
   0.52    1.27    1.28    1.52    2.77    1.95
   0.41    5.66    1.52    0.07    3.73    5.41
   1.97    3.49    2.77    3.73    7.66    6.03
   9.97    8.74    1.95    5.41    6.03    7.92
Group 3
   8.21    0.06    0.13    0.09    0.02    0.44
   0.06    8.58    0.05    0.02    0.00    0.15
   0.13    0.05    0.85    1.31    1.40    2.42
   0.09    0.02    1.31    3.77    3.72    2.66
   0.02    0.00    1.40    3.72    7.19   14.93
   0.44    0.15    2.42    2.66   14.93   17.17
Group 4
   2.42    0.68    0.06    1.34    0.80    0.00
   0.68    1.76    0.04    0.26    0.18    0.01
   0.06    0.04    2.14   13.29    9.47    8.59
   1.34    0.26   13.29   23.91    7.27   11.33
   0.80    0.18    9.47    7.27   25.35    9.08
   0.00    0.01    8.59   11.33    9.08    3.28
Group 5
  51.42   72.88   14.32    1.27    1.96    0.61
  72.88   80.20    2.57    0.43    2.82    2.53
  14.32    2.57   51.09    7.58    2.51    6.64
   1.27    0.43    7.58   14.82    4.56   14.57
   1.96    2.82    2.51    4.56    3.82    9.22
   0.61    2.53    6.64   14.57    9.22   31.61
```

Pattern 1. VASP's last line for each group, forward and then reversed:

```
   1 F= -.29511396E+03 E0= -.29510558E+03  d E =-.167684E-01
   1 F= -.29511383E+03 E0= -.29510543E+03  d E =-.167844E-01
   1 F= -.29510918E+03 E0= -.29510082E+03  d E =-.167117E-01
   1 F= -.29510937E+03 E0= -.29510095E+03  d E =-.168221E-01
   1 F= -.29510505E+03 E0= -.29509662E+03  d E =-.168679E-01
   1 F= -.29510603E+03 E0= -.29509756E+03  d E =-.169397E-01
   1 F= -.29509050E+03 E0= -.29508186E+03  d E =-.172798E-01
   1 F= -.29509038E+03 E0= -.29508175E+03  d E =-.172591E-01
   1 F= -.29499867E+03 E0= -.29499009E+03  d E =-.171525E-01
   1 F= -.29499814E+03 E0= -.29498892E+03  d E =-.184337E-01
```

| Group | A² (meV) | DFT's work (meV) | S (meV²/eV²) | D (meV²) | Mean square (meV²) | Its λ |
| --- | --- | --- | --- | --- | --- | --- |
| 1 | 0.5766 | 4.55 | 28.519 | 0.570 | 9.442 | 0.0046 |
| 2 | 0.6770 | 13.24 | 42.515 | 20.498 | 14.076 | 0.0086 |
| 3 | 3.0914 | 21.62 | 29.266 | 112.390 | 9.691 | 0.0013 |
| 4 | 5.8704 | 50.04 | 120.018 | 405.657 | 39.743 | 0.0033 |
| 5 | 7.0885 | 234.58 | 879.149 | 954.243 | 291.064 | 0.0194 |

Pattern 2. VASP's last line for each group, forward and then reversed:

```
   1 F= -.29511277E+03 E0= -.29510438E+03  d E =-.167756E-01
   1 F= -.29511290E+03 E0= -.29510452E+03  d E =-.167689E-01
   1 F= -.29511076E+03 E0= -.29510242E+03  d E =-.166880E-01
   1 F= -.29511098E+03 E0= -.29510258E+03  d E =-.168132E-01
   1 F= -.29510633E+03 E0= -.29509794E+03  d E =-.167792E-01
   1 F= -.29510554E+03 E0= -.29509702E+03  d E =-.170415E-01
   1 F= -.29510390E+03 E0= -.29509552E+03  d E =-.167441E-01
   1 F= -.29510267E+03 E0= -.29509394E+03  d E =-.174665E-01
   1 F= -.29506127E+03 E0= -.29505242E+03  d E =-.176949E-01
   1 F= -.29506037E+03 E0= -.29505193E+03  d E =-.168880E-01
```

| Group | A² (meV) | DFT's work (meV) | S (meV²/eV²) | D (meV²) | Mean square (meV²) | Its λ |
| --- | --- | --- | --- | --- | --- | --- |
| 1 | 0.9812 | 6.75 | 40.138 | 1.888 | 13.289 | 0.0038 |
| 2 | 0.4956 | 8.68 | 73.951 | 11.732 | 24.483 | 0.0204 |
| 3 | 2.9894 | 20.29 | 72.024 | 103.352 | 23.850 | 0.0034 |
| 4 | 3.0952 | 24.23 | 38.380 | 404.051 | 12.709 | 0.0020 |
| 5 | 3.2905 | 108.85 | 294.847 | 333.644 | 97.620 | 0.0140 |

Pattern 3. VASP's last line for each group, forward and then reversed:

```
   1 F= -.29511280E+03 E0= -.29510441E+03  d E =-.167726E-01
   1 F= -.29511281E+03 E0= -.29510442E+03  d E =-.167765E-01
   1 F= -.29510987E+03 E0= -.29510153E+03  d E =-.166843E-01
   1 F= -.29511017E+03 E0= -.29510175E+03  d E =-.168305E-01
   1 F= -.29510509E+03 E0= -.29509666E+03  d E =-.168616E-01
   1 F= -.29510615E+03 E0= -.29509767E+03  d E =-.169460E-01
   1 F= -.29510232E+03 E0= -.29509398E+03  d E =-.166825E-01
   1 F= -.29509931E+03 E0= -.29509017E+03  d E =-.182786E-01
   1 F= -.29504285E+03 E0= -.29503418E+03  d E =-.173493E-01
   1 F= -.29503997E+03 E0= -.29503103E+03  d E =-.178818E-01
```

| Group | A² (meV) | DFT's work (meV) | S (meV²/eV²) | D (meV²) | Mean square (meV²) | Its λ |
| --- | --- | --- | --- | --- | --- | --- |
| 1 | 0.9853 | 5.85 | 36.976 | 2.413 | 12.242 | 0.0035 |
| 2 | 0.5886 | 11.43 | 54.041 | 13.207 | 17.892 | 0.0126 |
| 3 | 3.0784 | 21.56 | 31.162 | 112.728 | 10.317 | 0.0014 |
| 4 | 3.7550 | 28.88 | 56.180 | 774.857 | 18.601 | 0.0024 |
| 5 | 4.4971 | 148.46 | 347.940 | 735.237 | 115.198 | 0.0121 |

Here N = 1 × 0.4871 = 0.4871 per eV, which is kept at every width. Averaged over the patterns:

| Group | r | Frequency times √r (THz) | λ at 0.05 eV | λ at 0.1 eV | λ at 0.15 eV | λ at 0.2 eV | λ at 0.3 eV |
| --- | --- | --- | --- | --- | --- | --- | --- |
| 1 | 1.726 | 0.88 | 0.0014 | 0.0045 | 0.0040 | 0.0039 | 0.0043 |
| 2 | 1.177 | 1.63 | 0.0059 | 0.0136 | 0.0139 | 0.0141 | 0.0154 |
| 3 | 1.155 | 3.09 | 0.0052 | 0.0016 | 0.0020 | 0.0031 | 0.0052 |
| 4 | 1.002 | 5.76 | 0.0175 | 0.0021 | 0.0026 | 0.0031 | 0.0043 |
| 5 | 1.033 | 8.14 | 0.0164 | 0.0162 | 0.0151 | 0.0145 | 0.0154 |
| Sum |  |  | 0.0465 | 0.0379 | 0.0376 | 0.0387 | 0.0447 |

### The coupling and the temperature

| Gaussians' width (eV) | States per eV and atom at the Fermi level | λ in 23 atoms, at a fixed density of states |
| --- | --- | --- |
| 0.05 | 0.0424 | 0.046 |
| 0.1 | 0.0429 | 0.038 |
| 0.15 | 0.0426 | 0.038 |
| 0.2 | 0.0447 | 0.039 |
| 0.3 | 0.0543 | 0.045 |

The main supercell's patterns give 0.037, 0.044 and 0.032 at 0.15 eV, and their mean is λ = 0.038. Each group's standard deviation over the patterns, as a share of its mean, is 0.14, 0.43, 0.57, 0.26 and 0.25. Times its part of λ and over √3, these give 0.0003, 0.0035, 0.0007, 0.0004 and 0.0022, which in quadrature are the sampling error. The other errors are the average's largest change over the widths at which its mesh keeps half its density of states, and the density of states' error, given above:

| Sampling | Difference from the smaller cell, its sampling included | Gaussians' width in the average | In the density of states | In quadrature |
| --- | --- | --- | --- | --- |
| 0.004 | not tested | 0.009 | 0.001 | 0.010 |

At 47.99 K for each THz the groups' frequencies are 42, 78, 148, 277 and 391 K. Weighted by their parts of λ, their logarithmic mean is ω_log = 158 K and their root mean square is ω₂ = 265 K.

Allen and Dynes's formula is Tc = f₁ f₂ (ω_log/1.2) exp[−1.04 (1 + λ)/(λ − μ* (1 + 0.62 λ))], with f₁ = [1 + (λ/(2.46 (1 + 3.8 μ*)))^(3/2)]^(1/3) and f₂ = 1 + (ω₂/ω_log − 1) λ²/(λ² + (1.82 (1 + 6.3 μ*) ω₂/ω_log)²). It is zero where the denominator isn't positive. For μ* = 0.1 the denominator is −0.065, f₁ = 1.000 and f₂ = 1.000. In K, at λ and at the two ends of its bar:

| Coulomb repulsion μ*, a setting | At λ = 0.04 | At λ = 0.03 | At λ = 0.05 |
| --- | --- | --- | --- |
| 0 | under 0.01 | under 0.01 | under 0.01 |
| 0.1 | under 0.01 | under 0.01 | under 0.01 |
| 0.13 | under 0.01 | under 0.01 | under 0.01 |
| 0.16 | under 0.01 | under 0.01 | under 0.01 |

The electrons' heat capacity is γT, with γ = (π²k²/3) × 0.0424 per eV and atom × (1 + λ) = 0.104 mJ/K² for a mole of atoms.

The density's relative error, 0.025, moves both factors, and λ's other errors come to 0.010, so γ's bar is 0.100 × √(0.010² + [0.025 × (1 + 2λ)]²) = 0.003 mJ/K².

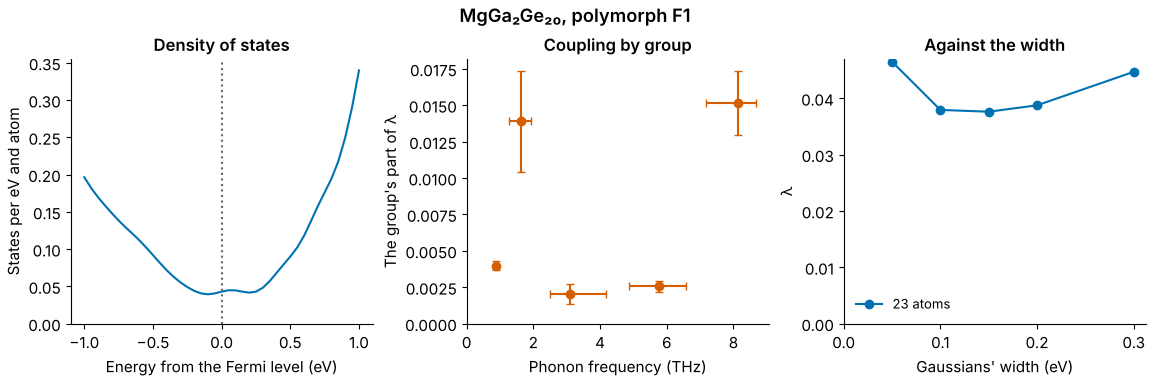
The density of states of both spins, with Gaussians of 0.1 eV (left). Each group of phonons' part of the coupling λ in the main supercell, with its range of frequencies and its sampling error (middle). The whole of λ against the width of the Gaussians that stand for the Fermi surface, at a fixed density of states (right).

### Limits

On this mesh pairs of different states have all the weight, so the states' own shifts add nothing to λ, which no bar covers.

The supercell is the primitive cell, so only the phonons at Γ are sampled, and no acoustic ones. No bar covers that, and it may be the largest error.

A supercell of 92 atoms was begun, but no pattern of it ended, so λ's change with the cell's size is untested.

The Coulomb repulsion μ* wasn't calculated, so the temperature is given for several settings, and always with the same mean phonon.

Every mode takes its group's mean correction to the stiffness, though the coupling itself softens the modes that couple most. Using the mean therefore tends to underestimate λ, which no bar covers.

The theory is isotropic and harmonic. Spin polarisation, spin fluctuations and spin–orbit coupling are left out, and no bar covers those or the functional's error.

### Wall time and hardware

Phonons by finite displacements in PET-MAD, supercells of 92 and 23 atoms: 50 s of wall time on 16 virtual x86-64 CPUs (AMD EPYC), loading included
VASP, r²SCAN+rVV10, 23 atoms on 196 wave vectors: 2477 s of wall time on 60 virtual x86-64 CPUs
VASP, r²SCAN+rVV10, displaced supercell of 23 atoms on 25 wave vectors: a median of 255 s of wall time each over 30 runs, on 60 virtual x86-64 CPUs
